# The statistical mechanics of LaYb2Ge3F19

The nominal charges in LaYb2Ge3F19 are La +3, Yb +2, Ge +4 and F -1. This works out the orderings within each of its polymorphs, which polymorph is lowest at each temperature, and whether it would split into other compounds. These energies come from a learned interatomic potential, not from DFT, and are for static structures at zero pressure. Heights are in meV per atom above the lowest state that the search found. A structure is given by its space group, its conventional cell in Å and degrees, and one atom of each site, with its Wyckoff position and fractional coordinates. Wave vectors and meshes refer to the primitive cell that was calculated, which isn't always the one printed. An atom's neighbours are those within 1.2 times the distance of its nearest, with each distance scaled by the two atoms' covalent radii, and any within the sum of those radii.

## Exchanges

The energy in eV to exchange two atoms and relax, from the cheapest to the dearest exchange tried:
In S2, in a cell of 50 atoms: Ge with La, 1.88 to 5.68; Ge with Yb, 1.57 to 3.47; La with Yb, 0.04 to 0.21.
In S6, in a cell of 50 atoms: Ge with La, 1.17 to 6.41; Ge with Yb, 0.71 to 1.73; La with Yb, -0.08 to 0.58.
In S9, in a cell of 50 atoms: Ge with La, 1.05 to 5.80; Ge with Yb, 1.29 to 3.30; La with Yb, 0.14 to 0.58.
In S15, in a cell of 50 atoms: Ge with La, 0.75 to 6.33; Ge with Yb, 0.69 to 3.22; La with Yb, 0.27 to 0.80.

## Framework F1

Framework F1 was taken from state S2. In its cell of 50 atoms, La and Yb share sites, which gives 15 arrangements. With the shared sites taken as alike it has space group Cc, and 2 symmetry operations map the cell on itself. Symmetry leaves 9 distinct ones, and all were relaxed.

At 300 K, kT = 0.02585 eV. For F1, the 9 largest terms g exp(−ΔE/kT), with ΔE in eV for the cell of 50 atoms above its lowest ordering, and g the number of arrangements that an ordering stands for:
2 × exp(−0.0000/0.02585) = 2
2 × exp(−0.0400/0.02585) = 0.4257
1 × exp(−0.0421/0.02585) = 0.1962
2 × exp(−0.0684/0.02585) = 0.1416
1 × exp(−0.0663/0.02585) = 0.07695
2 × exp(−0.0980/0.02585) = 0.04515
1 × exp(−0.1296/0.02585) = 0.00665
2 × exp(−0.1700/0.02585) = 0.002782
2 × exp(−0.2105/0.02585) = 0.0005807
Z = 2.896, so F = −kT ln Z = -0.0275 eV for the cell, or -0.55 meV/atom. The mean ΔE is 0.0159 eV, so S = ln Z + ⟨ΔE⟩/kT = 1.063 + 0.614 = 1.677 k for the cell, against ln 15 = 2.708 k for a random arrangement.

At 900 K, kT = 0.07756 eV. For F1, the 9 largest terms g exp(−ΔE/kT), with ΔE in eV for the cell of 50 atoms above its lowest ordering, and g the number of arrangements that an ordering stands for:
2 × exp(−0.0000/0.07756) = 2
2 × exp(−0.0400/0.07756) = 1.194
2 × exp(−0.0684/0.07756) = 0.8274
1 × exp(−0.0421/0.07756) = 0.5811
2 × exp(−0.0980/0.07756) = 0.5653
1 × exp(−0.0663/0.07756) = 0.4253
2 × exp(−0.1700/0.07756) = 0.2233
1 × exp(−0.1296/0.07756) = 0.188
2 × exp(−0.2105/0.07756) = 0.1324
Z = 6.137, so F = −kT ln Z = -0.1407 eV for the cell, or -2.81 meV/atom. The mean ΔE is 0.0493 eV, so S = ln Z + ⟨ΔE⟩/kT = 1.814 + 0.636 = 2.450 k for the cell, against ln 15 = 2.708 k for a random arrangement.

For F1 against temperature: the mean energy and the free energy of the arrangements (meV/atom above the lowest state, without vibrations), their entropy and heat capacity (k per atom), the lowest ordering's share, and the Warren–Cowley parameters of nearest shared sites (La-Yb), which are negative where unlike neighbours are commoner than by chance. Where the atoms' sizes differ much, that shell can miss the longer bonds, and since the parameters are normalised by the overall composition they can then pass their usual bounds. An ordering's symmetry copies count as arrangements here. A random arrangement's entropy is 0.054 k per atom.
100 K: E +0.4, F +0.3, S 0.015, C 0.007, lowest 99%, α 0.42
200 K: E +0.5, F +0.1, S 0.025, C 0.020, lowest 85%, α 0.30
300 K: E +0.7, F -0.2, S 0.034, C 0.020, lowest 69%, α 0.15
450 K: E +0.9, F -0.6, S 0.041, C 0.016, lowest 53%, α 0.01
600 K: E +1.1, F -1.2, S 0.045, C 0.012, lowest 43%, α -0.07
750 K: E +1.3, F -1.8, S 0.047, C 0.010, lowest 37%, α -0.11
900 K: E +1.4, F -2.4, S 0.049, C 0.008, lowest 33%, α -0.14
1050 K: E +1.5, F -3.1, S 0.050, C 0.007, lowest 30%, α -0.15
1200 K: E +1.5, F -3.7, S 0.051, C 0.005, lowest 27%, α -0.17
1500 K: E +1.7, F -5.1, S 0.052, C 0.004, lowest 24%, α -0.18
1800 K: E +1.7, F -6.4, S 0.053, C 0.003, lowest 22%, α -0.19

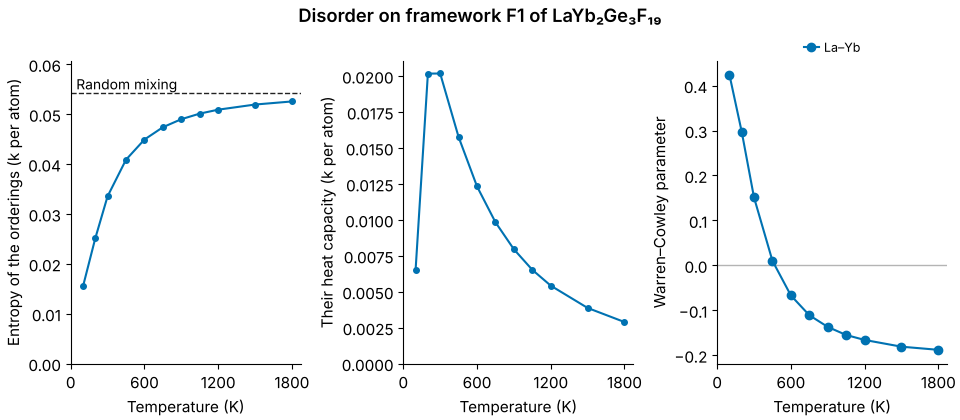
The orderings of framework F1 in equilibrium, without vibrations. Their entropy is 0.034 k per atom at 300 K and 0.049 at 900 K, against 0.054 for random mixing. A negative Warren–Cowley parameter means that unlike neighbours are commoner than by chance.

The lowest ordering of F1:
P1; a 5.233, b 8.830, c 15.775, α 95.2, β 90.2, γ 107.0
La 0.363 0.725 0.993
La 0.989 0.980 0.848
Yb 0.389 0.753 0.494
Yb 0.994 0.969 0.345
Yb 0.639 0.295 0.251
Yb 0.673 0.307 0.738
Ge 0.711 0.398 0.483
Ge 0.310 0.642 0.253
Ge 0.044 0.063 0.104
Ge 0.679 0.356 0.966
Ge 0.335 0.644 0.739
Ge 0.024 0.064 0.594
F 0.041 0.991 0.205
F 0.075 0.751 0.274
F 0.524 0.517 0.231
F 0.790 0.142 0.319
F 0.589 0.532 0.016
F 0.739 0.443 0.370
F 0.032 0.462 0.230
F 0.314 0.186 0.325
F 0.031 0.469 0.991
F 0.066 0.124 0.490
F 0.315 0.917 0.412
F 0.298 0.672 0.143
F 0.304 0.607 0.362
F 0.273 0.956 0.072
F 0.764 0.897 0.073
F 0.588 0.814 0.270
F 0.761 0.811 0.428
F 0.328 0.228 0.143
F 0.825 0.178 0.141
F 0.951 0.000 0.697
F 0.226 0.814 0.765
F 0.437 0.468 0.710
F 0.919 0.224 0.817
F 0.492 0.528 0.502
F 0.691 0.447 0.861
F 0.997 0.526 0.712
F 0.392 0.147 0.805
F 0.999 0.580 0.507
F 0.055 0.129 0.001
F 0.559 0.929 0.909
F 0.386 0.696 0.633
F 0.288 0.591 0.846
F 0.132 0.894 0.567
F 0.679 0.961 0.567
F 0.672 0.750 0.768
F 0.988 0.781 0.935
F 0.359 0.177 0.630
F 0.913 0.235 0.631
La has 8 F at 2.32–2.61 Å; Yb has 7 or 8 F at 2.09–2.52 Å; Ge has 3 or 6 F at 1.77–1.89 Å.
Volume 13.88 Å³/atom. Energy +0.4 meV/atom.

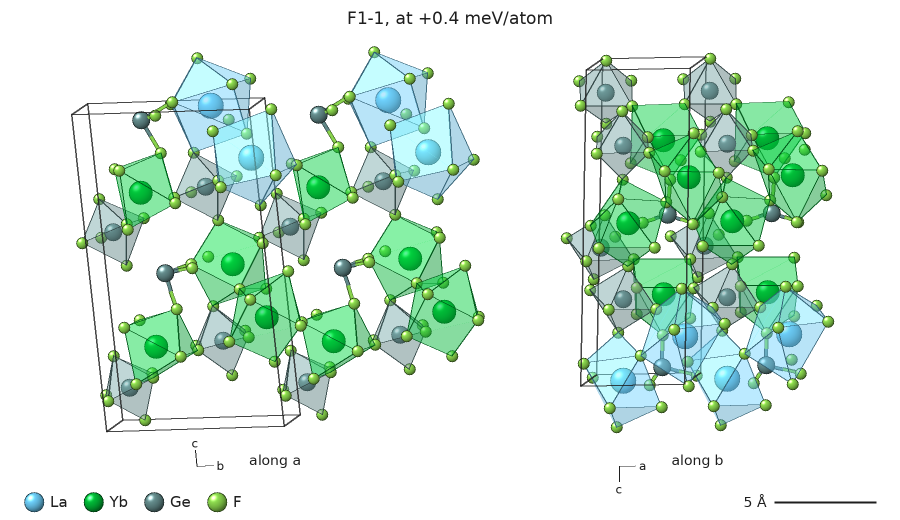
F1-1, at +0.4 meV/atom, seen along a (left) and along b (right), with its conventional cell outlined. Polyhedra are drawn round La, Yb and Ge where four to nine neighbours enclose it.

The special quasirandom structure of F1, relaxed:
P1; a 5.326, b 8.751, c 15.819, α 85.5, β 89.8, γ 72.6
La 0.628 0.736 0.005
La 0.337 0.290 0.261
Yb 0.617 0.748 0.507
Yb 0.008 0.967 0.657
Yb 0.358 0.295 0.751
Yb 0.027 0.964 0.163
Ge 0.295 0.391 0.520
Ge 0.688 0.642 0.747
Ge 0.952 0.067 0.897
Ge 0.312 0.362 0.023
Ge 0.667 0.653 0.260
Ge 0.986 0.059 0.411
F 0.967 0.990 0.796
F 0.919 0.751 0.726
F 0.475 0.517 0.769
F 0.200 0.146 0.680
F 0.399 0.547 0.981
F 0.267 0.445 0.632
F 0.963 0.462 0.769
F 0.679 0.180 0.677
F 0.963 0.483 0.005
F 0.942 0.114 0.517
F 0.698 0.912 0.587
F 0.695 0.676 0.856
F 0.697 0.602 0.638
F 0.723 0.959 0.926
F 0.225 0.898 0.928
F 0.413 0.816 0.729
F 0.249 0.811 0.572
F 0.671 0.231 0.855
F 0.172 0.180 0.859
F 0.054 0.013 0.303
F 0.767 0.828 0.236
F 0.579 0.472 0.288
F 0.108 0.191 0.169
F 0.496 0.530 0.496
F 0.304 0.444 0.130
F 0.002 0.538 0.284
F 0.650 0.133 0.180
F 0.997 0.567 0.495
F 0.933 0.138 0.998
F 0.384 0.920 0.094
F 0.620 0.701 0.367
F 0.704 0.602 0.153
F 0.895 0.882 0.433
F 0.329 0.960 0.433
F 0.328 0.758 0.237
F 0.959 0.811 0.075
F 0.652 0.165 0.379
F 0.070 0.240 0.380
La has 7 or 8 F at 2.28–2.51 Å; Yb has 7 or 8 F at 2.11–2.44 Å; Ge has 3 or 6 F at 1.75–1.89 Å.
Volume 14.03 Å³/atom. Energy +2.3 meV/atom.

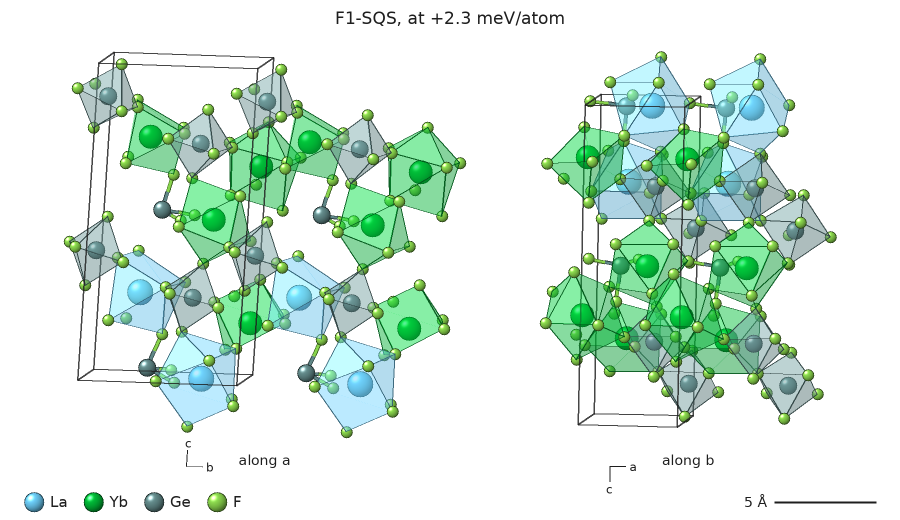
F1-SQS, at +2.3 meV/atom, seen along a (left) and along b (right), with its conventional cell outlined. Polyhedra are drawn round La, Yb and Ge where four to nine neighbours enclose it.

## Framework F2

Framework F2 was taken from state S6. In its cell of 50 atoms, La and Yb share sites, which gives 15 arrangements. With the shared sites taken as alike it has space group P1, and 1 symmetry operations map the cell on itself. Symmetry leaves 15 distinct ones, and all were relaxed.

At 300 K, kT = 0.02585 eV. For F2, the 10 largest terms g exp(−ΔE/kT), with ΔE in eV for the cell of 50 atoms above its lowest ordering, and g the number of arrangements that an ordering stands for:
1 × exp(−0.0000/0.02585) = 1
1 × exp(−0.0837/0.02585) = 0.03926
1 × exp(−0.3542/0.02585) = 1.123e-06
1 × exp(−0.3826/0.02585) = 3.73e-07
1 × exp(−0.3849/0.02585) = 3.42e-07
1 × exp(−0.4002/0.02585) = 1.888e-07
1 × exp(−0.4015/0.02585) = 1.799e-07
1 × exp(−0.4467/0.02585) = 3.132e-08
1 × exp(−0.5375/0.02585) = 9.359e-10
1 × exp(−0.5433/0.02585) = 7.449e-10
The other 5 orderings add 2.108e-11.
Z = 1.039, so F = −kT ln Z = -0.0010 eV for the cell, or -0.02 meV/atom. The mean ΔE is 0.0032 eV, so S = ln Z + ⟨ΔE⟩/kT = 0.039 + 0.122 = 0.161 k for the cell, against ln 15 = 2.708 k for a random arrangement.

At 900 K, kT = 0.07756 eV. For F2, the 10 largest terms g exp(−ΔE/kT), with ΔE in eV for the cell of 50 atoms above its lowest ordering, and g the number of arrangements that an ordering stands for:
1 × exp(−0.0000/0.07756) = 1
1 × exp(−0.0837/0.07756) = 0.3399
1 × exp(−0.3542/0.07756) = 0.0104
1 × exp(−0.3826/0.07756) = 0.007199
1 × exp(−0.3849/0.07756) = 0.006993
1 × exp(−0.4002/0.07756) = 0.005737
1 × exp(−0.4015/0.07756) = 0.005645
1 × exp(−0.4467/0.07756) = 0.003152
1 × exp(−0.5375/0.07756) = 0.0009782
1 × exp(−0.5433/0.07756) = 0.0009065
The other 5 orderings add 0.000657.
Z = 1.382, so F = −kT ln Z = -0.0251 eV for the cell, or -0.50 meV/atom. The mean ΔE is 0.0326 eV, so S = ln Z + ⟨ΔE⟩/kT = 0.323 + 0.420 = 0.743 k for the cell, against ln 15 = 2.708 k for a random arrangement.

For F2 against temperature: the mean energy and the free energy of the arrangements (meV/atom above the lowest state, without vibrations), their entropy and heat capacity (k per atom), the lowest ordering's share, and the Warren–Cowley parameters of nearest shared sites (La-Yb), which are negative where unlike neighbours are commoner than by chance. Where the atoms' sizes differ much, that shell can miss the longer bonds, and since the parameters are normalised by the overall composition they can then pass their usual bounds. An ordering's symmetry copies count as arrangements here. A random arrangement's entropy is 0.054 k per atom.
100 K: E 0.0, F 0.0, S 0.000, C 0.000, lowest 100%, α 0.10
200 K: E 0.0, F 0.0, S 0.001, C 0.004, lowest 99%, α 0.10
300 K: E +0.1, F 0.0, S 0.003, C 0.008, lowest 96%, α 0.10
450 K: E +0.2, F -0.1, S 0.007, C 0.009, lowest 90%, α 0.10
600 K: E +0.3, F -0.2, S 0.009, C 0.010, lowest 83%, α 0.10
750 K: E +0.5, F -0.3, S 0.012, C 0.013, lowest 78%, α 0.10
900 K: E +0.7, F -0.5, S 0.015, C 0.018, lowest 72%, α 0.09
1050 K: E +0.9, F -0.7, S 0.018, C 0.023, lowest 67%, α 0.09
1200 K: E +1.3, F -1.0, S 0.021, C 0.027, lowest 63%, α 0.08
1500 K: E +2.0, F -1.6, S 0.028, C 0.031, lowest 54%, α 0.06
1800 K: E +2.8, F -2.4, S 0.034, C 0.030, lowest 46%, α 0.03

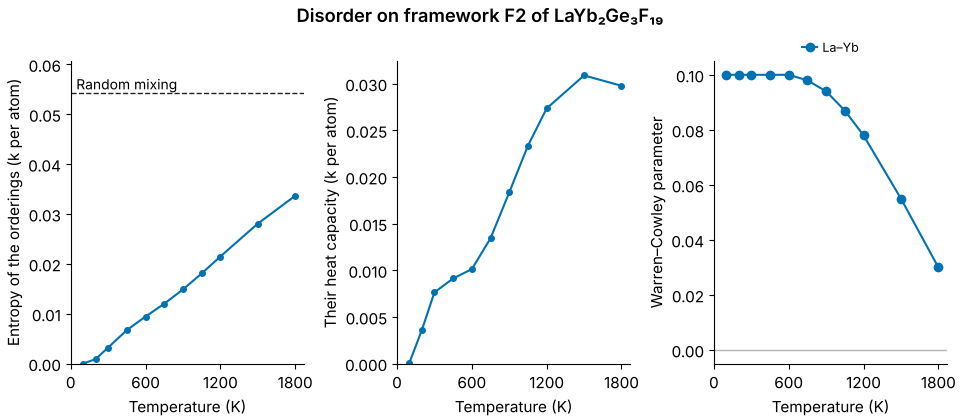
The orderings of framework F2 in equilibrium, without vibrations. Their entropy is 0.003 k per atom at 300 K and 0.015 at 900 K, against 0.054 for random mixing. A negative Warren–Cowley parameter means that unlike neighbours are commoner than by chance.

The lowest ordering of F2:
P1; a 7.870, b 7.939, c 11.665, α 88.7, β 72.6, γ 79.8
La 0.156 0.105 0.868
La 0.013 0.636 0.250
Yb 0.601 0.993 0.534
Yb 0.767 0.491 0.860
Yb 0.582 0.495 0.550
Yb 0.644 0.008 0.216
Ge 0.568 0.522 0.210
Ge 0.094 0.828 0.541
Ge 0.679 0.014 0.862
Ge 0.120 0.103 0.227
Ge 0.245 0.579 0.881
Ge 0.115 0.370 0.558
F 0.640 0.562 0.052
F 0.156 0.696 0.404
F 0.537 0.750 0.239
F 0.831 0.536 0.433
F 0.157 0.881 0.185
F 0.342 0.048 0.672
F 0.798 0.494 0.205
F 0.058 0.601 0.619
F 0.663 0.026 0.713
F 0.857 0.840 0.543
F 0.919 0.998 0.808
F 0.510 0.491 0.370
F 0.195 0.805 0.908
F 0.717 0.495 0.686
F 0.870 0.819 0.129
F 0.881 0.124 0.240
F 0.025 0.590 0.860
F 0.715 0.783 0.851
F 0.444 0.019 0.913
F 0.150 0.152 0.073
F 0.759 0.869 0.354
F 0.099 0.323 0.262
F 0.904 0.304 0.953
F 0.597 0.295 0.183
F 0.462 0.569 0.902
F 0.361 0.076 0.202
F 0.696 0.229 0.522
F 0.021 0.317 0.724
F 0.499 0.760 0.533
F 0.154 0.542 0.035
F 0.078 0.051 0.379
F 0.653 0.243 0.865
F 0.341 0.367 0.579
F 0.483 0.094 0.398
F 0.345 0.540 0.205
F 0.686 0.014 0.013
F 0.295 0.353 0.847
F 0.347 0.610 0.725
La has 8 or 9 F at 2.28–2.66 Å; Yb has 7 or 8 F at 2.11–2.38 Å; Ge has 3 or 6 F at 1.75–2.03 Å.
Volume 13.69 Å³/atom. Energy 0.0 meV/atom.

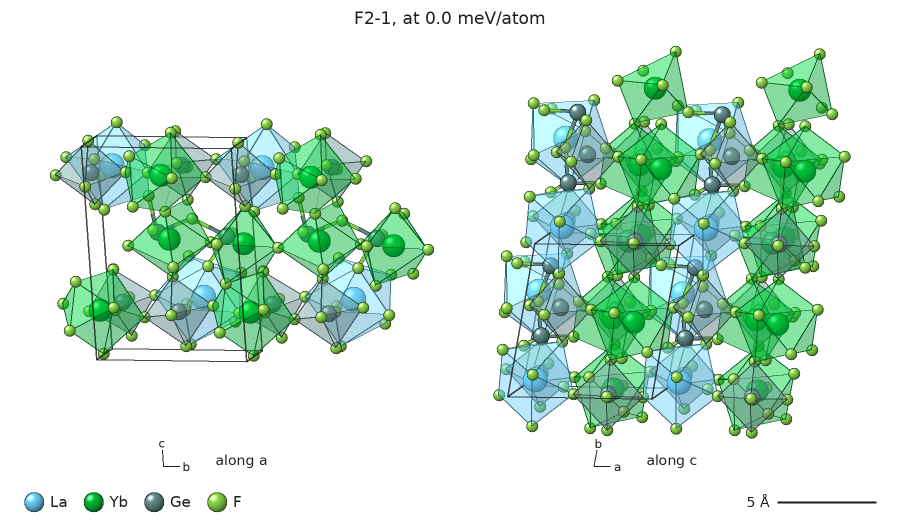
F2-1, at 0.0 meV/atom, seen along a (left) and along c (right), with its conventional cell outlined. Polyhedra are drawn round La, Yb and Ge where four to nine neighbours enclose it.

The special quasirandom structure of F2, relaxed:
P1; a 7.805, b 7.860, c 11.802, α 89.5, β 73.7, γ 79.0
La 0.010 0.637 0.248
La 0.592 0.497 0.550
Yb 0.166 0.117 0.871
Yb 0.575 0.002 0.539
Yb 0.774 0.498 0.870
Yb 0.637 0.010 0.217
Ge 0.560 0.523 0.212
Ge 0.047 0.821 0.555
Ge 0.686 0.027 0.863
Ge 0.121 0.099 0.215
Ge 0.244 0.594 0.882
Ge 0.119 0.335 0.569
F 0.635 0.566 0.057
F 0.125 0.718 0.409
F 0.529 0.752 0.246
F 0.863 0.517 0.424
F 0.158 0.873 0.181
F 0.338 0.032 0.696
F 0.789 0.489 0.212
F 0.088 0.579 0.608
F 0.691 0.051 0.713
F 0.804 0.800 0.564
F 0.929 0.014 0.827
F 0.496 0.485 0.367
F 0.199 0.827 0.904
F 0.746 0.487 0.695
F 0.856 0.811 0.132
F 0.881 0.123 0.228
F 0.022 0.609 0.862
F 0.721 0.794 0.845
F 0.447 0.038 0.898
F 0.150 0.128 0.058
F 0.756 0.876 0.359
F 0.107 0.324 0.233
F 0.929 0.309 0.953
F 0.589 0.296 0.178
F 0.467 0.581 0.898
F 0.364 0.071 0.188
F 0.722 0.204 0.510
F 0.043 0.307 0.734
F 0.465 0.778 0.523
F 0.158 0.563 0.033
F 0.084 0.067 0.365
F 0.654 0.259 0.878
F 0.359 0.315 0.582
F 0.470 0.097 0.395
F 0.336 0.547 0.205
F 0.675 0.014 0.015
F 0.286 0.361 0.854
F 0.339 0.615 0.728
La has 7 or 9 F at 2.25–2.51 Å; Yb has 7 or 8 F at 2.10–2.52 Å; Ge has 3 or 6 F at 1.74–1.99 Å.
Volume 13.63 Å³/atom. Energy +8.0 meV/atom.

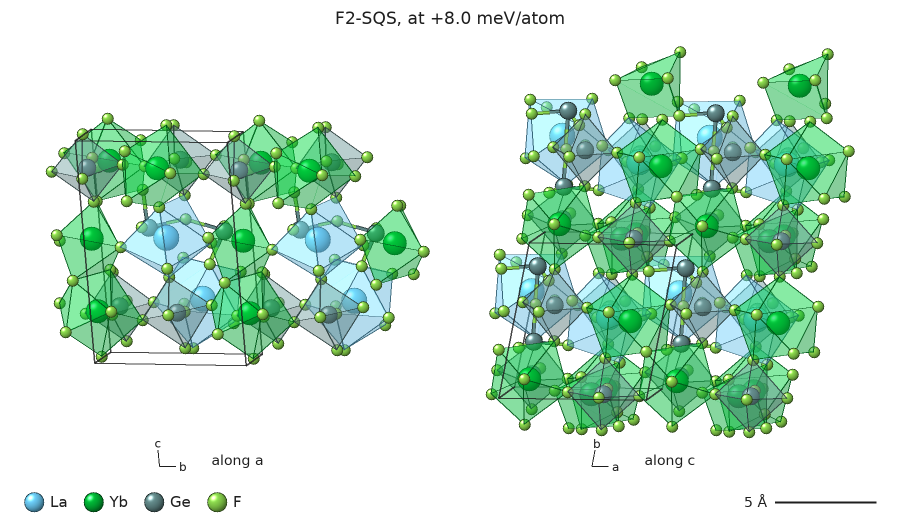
F2-SQS, at +8.0 meV/atom, seen along a (left) and along c (right), with its conventional cell outlined. Polyhedra are drawn round La, Yb and Ge where four to nine neighbours enclose it.

## Framework F3

Framework F3 was taken from state S15. In its cell of 50 atoms, La and Yb share sites, which gives 15 arrangements. With the shared sites taken as alike it has space group P1, and 1 symmetry operations map the cell on itself. Symmetry leaves 15 distinct ones, and all were relaxed.

At 300 K, kT = 0.02585 eV. For F3, the 10 largest terms g exp(−ΔE/kT), with ΔE in eV for the cell of 50 atoms above its lowest ordering, and g the number of arrangements that an ordering stands for:
1 × exp(−0.0000/0.02585) = 1
1 × exp(−0.2731/0.02585) = 2.588e-05
1 × exp(−0.4054/0.02585) = 1.547e-07
1 × exp(−0.4944/0.02585) = 4.939e-09
1 × exp(−0.4996/0.02585) = 4.047e-09
1 × exp(−0.5730/0.02585) = 2.371e-10
1 × exp(−0.6822/0.02585) = 3.457e-12
1 × exp(−0.7008/0.02585) = 1.69e-12
1 × exp(−0.7988/0.02585) = 3.808e-14
1 × exp(−0.9131/0.02585) = 4.568e-16
The other 5 orderings add 2.22e-16.
Z = 1, so F = −kT ln Z = 0.0000 eV for the cell, or 0.00 meV/atom. The mean ΔE is 0.0000 eV, so S = ln Z + ⟨ΔE⟩/kT = 0.000 + 0.000 = 0.000 k for the cell, against ln 15 = 2.708 k for a random arrangement.

At 900 K, kT = 0.07756 eV. For F3, the 10 largest terms g exp(−ΔE/kT), with ΔE in eV for the cell of 50 atoms above its lowest ordering, and g the number of arrangements that an ordering stands for:
1 × exp(−0.0000/0.07756) = 1
1 × exp(−0.2731/0.07756) = 0.02958
1 × exp(−0.4054/0.07756) = 0.005369
1 × exp(−0.4944/0.07756) = 0.001703
1 × exp(−0.4996/0.07756) = 0.001594
1 × exp(−0.5730/0.07756) = 0.0006189
1 × exp(−0.6822/0.07756) = 0.0001512
1 × exp(−0.7008/0.07756) = 0.0001191
1 × exp(−0.7988/0.07756) = 3.364e-05
1 × exp(−0.9131/0.07756) = 7.702e-06
The other 5 orderings add 1.071e-05.
Z = 1.039, so F = −kT ln Z = -0.0030 eV for the cell, or -0.06 meV/atom. The mean ΔE is 0.0120 eV, so S = ln Z + ⟨ΔE⟩/kT = 0.038 + 0.155 = 0.193 k for the cell, against ln 15 = 2.708 k for a random arrangement.

For F3 against temperature: the mean energy and the free energy of the arrangements (meV/atom above the lowest state, without vibrations), their entropy and heat capacity (k per atom), the lowest ordering's share, and the Warren–Cowley parameters of nearest shared sites (La-Yb), which are negative where unlike neighbours are commoner than by chance. Where the atoms' sizes differ much, that shell can miss the longer bonds, and since the parameters are normalised by the overall composition they can then pass their usual bounds. An ordering's symmetry copies count as arrangements here. A random arrangement's entropy is 0.054 k per atom.
100 K: E +3.5, F +3.5, S 0.000, C 0.000, lowest 100%, α 0.25
200 K: E +3.5, F +3.5, S 0.000, C 0.000, lowest 100%, α 0.25
300 K: E +3.5, F +3.5, S 0.000, C 0.000, lowest 100%, α 0.25
450 K: E +3.5, F +3.5, S 0.000, C 0.001, lowest 100%, α 0.25
600 K: E +3.5, F +3.4, S 0.001, C 0.004, lowest 99%, α 0.25
750 K: E +3.6, F +3.4, S 0.002, C 0.008, lowest 98%, α 0.24
900 K: E +3.7, F +3.4, S 0.004, C 0.013, lowest 96%, α 0.24
1050 K: E +3.9, F +3.3, S 0.006, C 0.019, lowest 93%, α 0.23
1200 K: E +4.2, F +3.2, S 0.009, C 0.024, lowest 90%, α 0.22
1500 K: E +4.9, F +2.9, S 0.015, C 0.031, lowest 81%, α 0.20
1800 K: E +5.8, F +2.4, S 0.021, C 0.034, lowest 72%, α 0.17

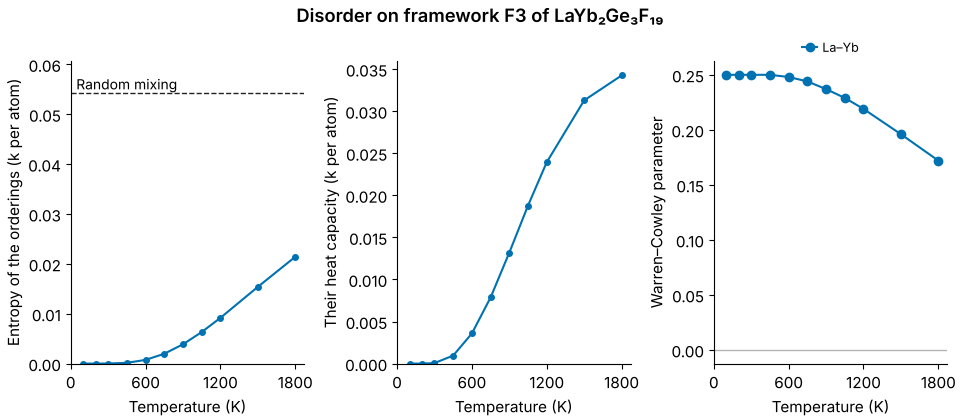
The orderings of framework F3 in equilibrium, without vibrations. Their entropy is 0.000 k per atom at 300 K and 0.004 at 900 K, against 0.054 for random mixing. A negative Warren–Cowley parameter means that unlike neighbours are commoner than by chance.

The lowest ordering of F3:
P1; a 7.908, b 7.914, c 11.714, α 70.3, β 86.1, γ 79.9
La 0.372 0.011 0.752
La 0.355 0.301 0.163
Yb 0.970 0.683 0.140
Yb 0.035 0.428 0.464
Yb 0.521 0.471 0.450
Yb 0.990 0.363 0.791
Ge 0.474 0.454 0.791
Ge 0.119 0.911 0.491
Ge 0.880 0.195 0.149
Ge 0.906 0.881 0.792
Ge 0.449 0.789 0.117
Ge 0.619 0.951 0.445
F 0.422 0.382 0.946
F 0.303 0.902 0.583
F 0.453 0.681 0.786
F 0.471 0.209 0.569
F 0.128 0.852 0.818
F 0.819 0.076 0.303
F 0.248 0.479 0.756
F 0.435 0.022 0.345
F 0.786 0.357 0.468
F 0.104 0.159 0.439
F 0.910 0.984 0.118
F 0.518 0.519 0.631
F 0.219 0.803 0.105
F 0.505 0.333 0.325
F 0.131 0.243 0.646
F 0.879 0.113 0.786
F 0.476 0.878 0.958
F 0.099 0.149 0.194
F 0.857 0.409 0.177
F 0.865 0.812 0.951
F 0.926 0.534 0.606
F 0.690 0.909 0.753
F 0.185 0.145 0.875
F 0.510 0.224 0.797
F 0.422 0.695 0.277
F 0.934 0.648 0.799
F 0.924 0.674 0.325
F 0.662 0.236 0.111
F 0.153 0.459 0.277
F 0.479 0.572 0.101
F 0.958 0.948 0.629
F 0.936 0.305 0.994
F 0.628 0.725 0.431
F 0.253 0.544 0.478
F 0.701 0.427 0.816
F 0.136 0.526 0.050
F 0.676 0.758 0.144
F 0.419 0.012 0.122
La has 9 F at 2.36–2.53 Å; Yb has 7 or 8 F at 2.11–2.38 Å; Ge has 2 to 6 F at 1.76–2.05 Å.
Volume 13.59 Å³/atom. Energy +3.5 meV/atom.

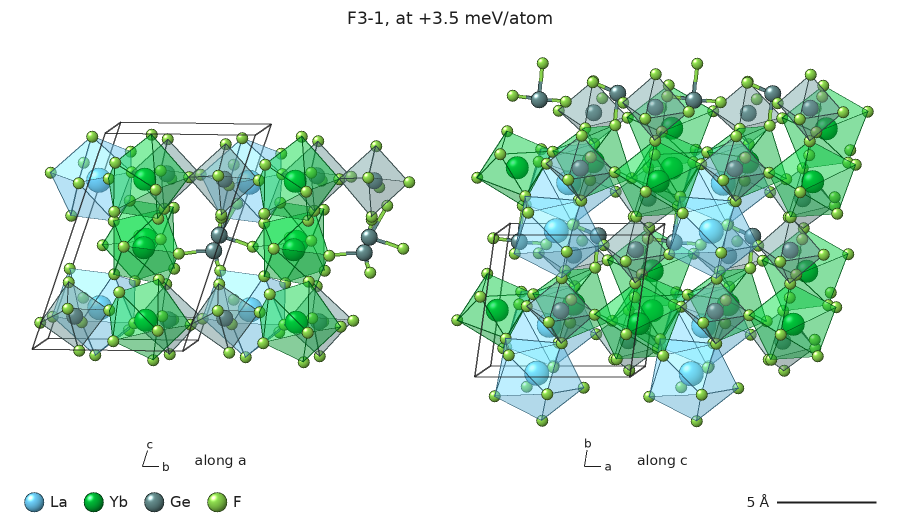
F3-1, at +3.5 meV/atom, seen along a (left) and along c (right), with its conventional cell outlined. Polyhedra are drawn round La, Yb and Ge where four to nine neighbours enclose it.

The special quasirandom structure of F3, relaxed:
P1; a 7.902, b 7.933, c 11.560, α 85.5, β 71.1, γ 79.6
La 0.317 0.023 0.866
La 0.995 0.631 0.247
Yb 0.583 0.960 0.533
Yb 0.694 0.629 0.836
Yb 0.527 0.481 0.550
Yb 0.641 0.014 0.205
Ge 0.555 0.528 0.201
Ge 0.095 0.867 0.521
Ge 0.800 0.115 0.846
Ge 0.116 0.103 0.221
Ge 0.200 0.555 0.882
Ge 0.035 0.393 0.559
F 0.635 0.562 0.041
F 0.101 0.688 0.423
F 0.328 0.554 0.202
F 0.791 0.532 0.434
F 0.146 0.882 0.187
F 0.934 0.159 0.692
F 0.533 0.754 0.228
F 0.956 0.573 0.665
F 0.637 0.216 0.535
F 0.848 0.898 0.561
F 0.996 0.091 0.892
F 0.486 0.489 0.364
F 0.170 0.778 0.905
F 0.660 0.491 0.682
F 0.762 0.864 0.351
F 0.882 0.128 0.230
F 0.123 0.515 0.042
F 0.835 0.892 0.814
F 0.596 0.145 0.806
F 0.173 0.157 0.063
F 0.477 0.075 0.390
F 0.090 0.316 0.265
F 0.865 0.827 0.120
F 0.783 0.493 0.201
F 0.293 0.596 0.721
F 0.353 0.072 0.203
F 0.331 0.062 0.663
F 0.763 0.341 0.871
F 0.562 0.823 0.719
F 0.424 0.535 0.895
F 0.067 0.040 0.381
F 0.673 0.077 0.003
F 0.264 0.389 0.570
F 0.461 0.749 0.516
F 0.579 0.301 0.182
F 0.503 0.831 0.948
F 0.240 0.334 0.848
F 0.973 0.578 0.879
La has 8 or 9 F at 2.29–2.53 Å; Yb has 7 to 9 F at 2.11–2.50 Å; Ge has 2 to 6 F at 1.76–2.08 Å.
Volume 13.48 Å³/atom. Energy +11.5 meV/atom.

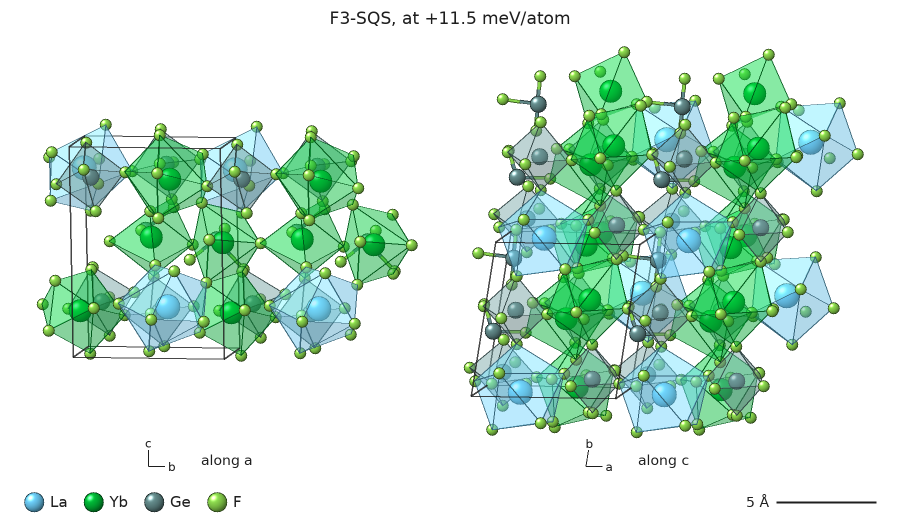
F3-SQS, at +11.5 meV/atom, seen along a (left) and along c (right), with its conventional cell outlined. Polyhedra are drawn round La, Yb and Ge where four to nine neighbours enclose it.

## Competing phases

99 phases of these elements were relaxed in the same potential. They are known or predicted structures, some with an element swapped. The lowest mixture of them with the composition LaYb2Ge3F19, by shares of the atoms, with formation energies in eV per atom:
0.7200 of YbGeF7 (P21), -3.3622
0.0800 of LaF3 (P-3c1), -4.4666
0.0200 of Ge (Fd-3m), 0.0000
0.1800 of LaGeF7 (P21/c), -3.4684
The mixture's formation energy is -3.4024 and that of the lowest state of LaYb2Ge3F19 is -3.3753 eV per atom, so the crystal lies 27.1 meV/atom above the mixture at 0 K, without zero-point energy. At 0 K in this potential, LaYb2Ge3F19 is unstable against decomposition into YbGeF7, LaF3, Ge and LaGeF7. A competing phase that the list lacks would raise that height.

Other phases, with the space group that each started in, its formation energy in eV per atom and its height in meV per atom above that mixture's plane:
LaF3 (P63cm) -4.466, 0
YbF3 (Pnma) -4.225, +3
Ge (P63/mmc) 0.008, +8
LaF3 (Pnma) -4.456, +11
Ge (P63/mmc) 0.018, +18
LaF3 (P63/mmc) -4.446, +20
YbF3 (P-3m1) -4.172, +56
Ge3F8 (P21/c) -2.360, +67
Ge5F12 (P21/c) -2.286, +70
Ge7F16 (Cc) -2.249, +72
GeF2 (P212121) -2.139, +86
GeF2 (P41212) -2.139, +86
GeF2 (Pnma) -2.135, +89
GeF3 (P-1) -2.391, +112
GeF3 (Fm-3m) -2.380, +122
GeF4 (I-43m) -2.532, +137
GeF3 (P42/mcm) -2.363, +140
GeF4 (Cmce) -2.508, +162
GeF4 (I4/mmm) -2.491, +179
YbF2 (Fm-3m) -3.965, +560
YbF2 (Pnma) -3.931, +594
YbF2 (P42/mnm) -3.918, +607
Yb4F15 (R-3c) -3.319, +768
YbF4 (C2/c) -3.127, +923
Yb3Ge8 (P-1) -0.387, +1495
YbGe2 (R-3m) -0.499, +1800
YbGe2 (P63mc) -0.498, +1802
YbGe2 (R-3m) -0.496, +1804
LaGe2 (I41/amd) -0.709, +1909
La6Ge11 (P21/c) -0.779, +1993
Yb4Ge7 (C2221) -0.511, +1998
Yb3Ge5 (P-62m) -0.548, +2039
La4Ge7 (C2221) -0.806, +2050
Yb3Ge5 (P-62c) -0.525, +2062
Yb3Ge5 (Fdd2) -0.524, +2063
La3Ge5 (Fdd2) -0.830, +2116
La3Ge5 (P-62c) -0.827, +2119
La3Ge5 (Cmcm) -0.800, +2145
La2Ge3 (P-1) -0.826, +2316
Yb8Ge11 (Imm2) -0.588, +2317
Yb3Ge4 (P63/m) -0.591, +2366
La2Ge3 (Imm2) -0.772, +2370
Yb3Ge4 (Cmcm) -0.575, +2382
La3Ge4 (Cmcm) -0.840, +2526
La5Ge6 (Cmmm) -0.858, +2713
YbGe (Cmcm) -0.699, +2751
YbGe (Cmcm) -0.686, +2764
YbGe (Pnma) -0.684, +2765
Yb11Ge10 (I4/mmm) -0.692, +2922
Yb5Ge3F (I4/mcm) -1.252, +2952
LaGe (Cmcm) -0.918, +3010
LaGe (Pnma) -0.907, +3020
LaGe (Cmcm) -0.907, +3021
Yb5Ge4 (Pnma) -0.739, +3094
Yb5Ge4 (P21/c) -0.733, +3100
La2Yb3Ge4 (P21/c) -0.851, +3194
La11Ge10 (I4/mmm) -0.883, +3231
Yb4Ge3 (I-43d) -0.666, +3276
Yb10Ge6F (I-42m) -0.970, +3285
F2 (C2/c) 0.000, +3337
F2 (Cmce) 0.001, +3338
F2 (C2/m) 0.002, +3339
La5Ge4 (Pnma) -0.882, +3482
La5Ge4 (P41212) -0.869, +3495
La4Ge3 (I-43d) -0.891, +3597
Yb5Ge3 (P63/mcm) -0.664, +3648
Yb5Ge3 (I4/mcm) -0.657, +3655
La3Ge2 (P4/mbm) -0.799, +3914
Yb2Ge (Pnma) -0.615, +3984
Yb2Ge (Fm-3m) -0.582, +4018
Yb2Ge (P63/mmc) -0.569, +4030
La5Ge3 (I4/mcm) -0.762, +4148
La5Ge3 (P63/mcm) -0.752, +4158
La2Ge (P-62m) -0.672, +4564
Yb3Ge (P42/n) -0.404, +4771
La7Ge3 (P63mc) -0.614, +4885
La3Ge (P42/n) -0.512, +5379
Yb (P63/mmc) 0.000, +6899
Yb (Fm-3m) 0.007, +6906
Yb (Im-3m) 0.010, +6909
LaYb3 (P63/mmc) 0.014, +7152
LaYb3 (Fm-3m) 0.025, +7163
LaYb3 (Pm-3m) 0.033, +7171
LaYb3 (I4/mmm) 0.033, +7171
LaYb2 (R-3m) 0.016, +7234
LaYb (R3m) 0.013, +7391
La3Yb (I4/mmm) -0.001, +7616
La (P63/mmc) 0.000, +7855
La (Fm-3m) 0.002, +7857
La (P63/mmc) 0.024, +7879

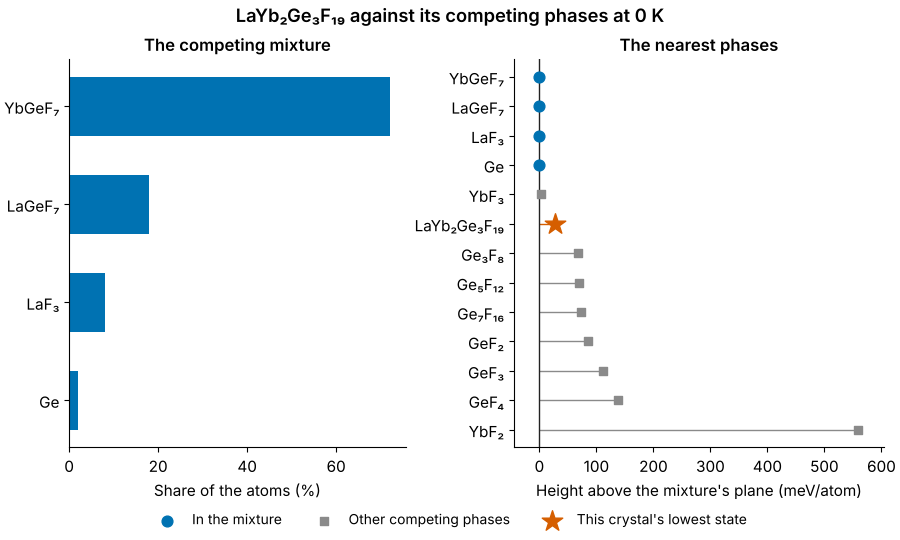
At 0 K the lowest state of LaYb2Ge3F19 lies 27.1 meV/atom above the lowest mixture of the competing phases that were tried, which by shares of the atoms is 72% YbGeF7, 18% LaGeF7, 8.0% LaF3 and 2.0% Ge. On the right, the lowest form of each nearby phase is set against a plane through the mixture's energies.

## The polymorphs against temperature

A polymorph is one ordered structure, or one framework with all its orderings, and states of nearly the same structure count as one. Its free energy is its static energy, with the free energy of its own orderings if it has any, plus harmonic vibrations, which for a framework are interpolated between those of up to three orderings. The symmetry copies of a framework's lowest ordering don't count as entropy in it, though some may remain where its symmetry wasn't found. Polymorphs don't mix: at each temperature the crystal takes the one of lowest free energy. The harmonic estimate flatters floppy frameworks, above all when hot, and knows nothing of melting. Orderings are worked out for only a few frameworks at most, so any other polymorph has no entropy of mixing, and its free energy is an upper bound.

The polymorphs in order of free energy at 300 K, with the space group (at a tolerance of its own, so it can differ from the other tables') and the volume in Å³/atom of the lowest state, and the energy in meV per atom above the products: static, and then the free energy at 100, 300, 600 and 900 K:
F2, P1, 13.69: +27.2; +24.0, +21.2, +31.9, +94.5 (orderings of one framework)
F1, P1, 13.88: +27.5; +24.6, +21.9, +32.3, +93.9 (orderings of one framework)
S42, P1, 14.82: +32.9; +28.5, +23.8, +31.4, +91.1
S40, P1, 14.34: +32.9; +28.4, +23.8, +31.6, +91.3
S16, Pc, 14.00: +30.6; +27.3, +24.1, +34.4, +96.6
F3, P1, 13.59: +30.6; +27.4, +24.8, +35.9, +98.9 (orderings of one framework)
S30, P1, 14.31: +32.2; +28.6, +25.1, +34.8, +96.5
S28, P1, 13.69: +31.8; +28.4, +25.3, +35.5, +97.7
S69, P1, 14.61: +34.4; +30.0, +25.3, +33.2, +93.0
S36, P1, 14.05: +32.6; +29.0, +25.5, +35.2, +96.9
S33, P1, 14.40: +32.5; +29.0, +25.6, +35.4, +97.2
S31, P1, 13.87: +32.4; +29.0, +25.8, +36.0, +98.2
S78, P1, 14.72: +34.6; +30.3, +25.8, +33.9, +93.9
S25, P1, 13.80: +31.7; +28.8, +26.0, +36.9, +99.8
S57, P1, 13.78: +33.7; +29.8, +26.0, +35.1, +96.2
S66, P1, 14.35: +34.3; +30.3, +26.3, +35.1, +95.9
S121, P1, 14.76: +36.2; +31.9, +27.2, +35.1, +94.9
S98, P1, 14.80: +35.6; +31.6, +27.3, +35.8, +96.2
S141, P1, 14.21: +36.9; +32.6, +28.1, +36.1, +96.2
S239, P1, 14.47: +40.1; +35.5, +30.3, +37.3, +96.3
S532, Pc, 14.30: +45.5; +41.6, +38.0, +47.5, +108.9 (vibrations borrowed from the most alike state)
S240, P1, 12.60: +40.1; +39.0, +38.9, +54.2, +121.5
S889, P1, 14.30: +50.8; +47.0, +43.0, +51.9, +112.8

Would LaYb2Ge3F19 split into other compounds? At each temperature in K, its lowest polymorph, that polymorph's free energy in meV per atom above the products', so that it splits where this is positive, and the reaction:
0 (static): S1, +27.1; 2 LaYb2Ge3F19 → 4 YbGeF7 + LaF3 + Ge + LaGeF7
100: F2, +24.0; 2 LaYb2Ge3F19 → LaGeF7 + 4 YbGeF7 + LaF3 + Ge
200: F2, +22.7; 2 LaYb2Ge3F19 → 2 LaGeF7 + 3 YbGeF7 + Ge + YbF3
300: F2, +21.2; 2 LaYb2Ge3F19 → 2 LaGeF7 + 3 YbGeF7 + Ge + YbF3
450: F2, +18.8; 2 LaYb2Ge3F19 → 2 LaGeF7 + 3 YbGeF7 + Ge + YbF3
600: S42, +31.4; 2 LaYb2Ge3F19 → 2 LaF3 + Ge + 4 YbF3 + 5 GeF4 (gas)
750: S42, +61.4; LaYb2Ge3F19 → LaF3 + 2 YbF3 + 2 GeF4 (gas) + GeF2 (gas)
900: S42, +91.1; LaYb2Ge3F19 → LaF3 + 2 YbF3 + 2 GeF4 (gas) + GeF2 (gas)

In this potential, at 100 K LaYb2Ge3F19 is unstable, and would split into Ge, LaF3, LaGeF7 and YbGeF7; at 200, 300 and 450 K it is unstable, and would split into Ge, LaGeF7, YbF3 and YbGeF7; at 600 K it is unstable, and would split into Ge, LaF3, YbF3 and GeF4 gas; at 750 and 900 K it is unstable, and would split into LaF3, YbF3, GeF2 gas and GeF4 gas. The products are the lowest mixture of the competing phases at each temperature, as ordered harmonic solids or ideal gases at 1 bar. There are no liquids, so a temperature at which a gas appears is rough. They form no solid solutions, which flatters a hot crystal. Nothing here says how fast it would split. Among the products at 0 K, YbGeF7 and LaGeF7 came from a known structure with an element swapped.

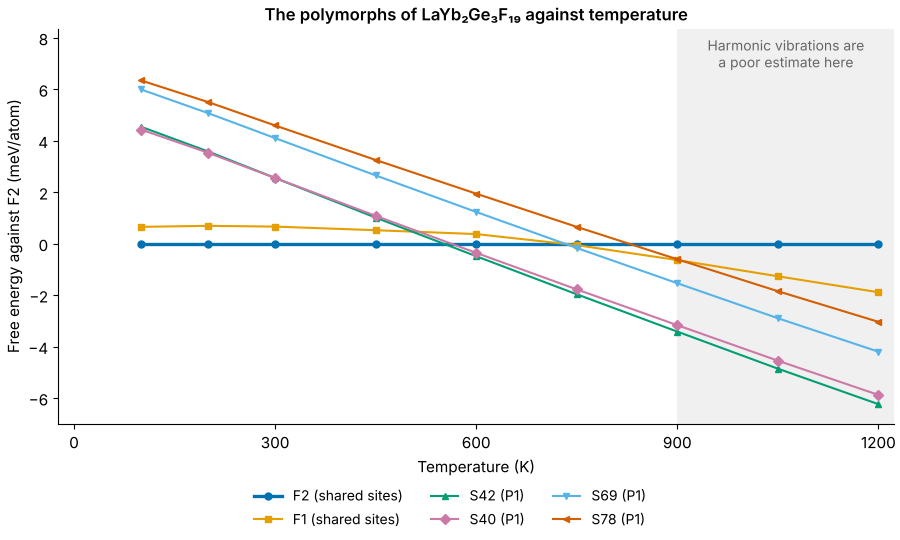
The free energies of the 6 polymorphs that come nearest to the lowest at some temperature up to 900 K, each with harmonic vibrations and any orderings of its own. The lowest is F2 from 100 to 450 K and S42 from 600 to 900 K. The next is F1 at 300 K, 0.7 meV/atom higher, and S40 at 900 K, 0.2 meV/atom higher.

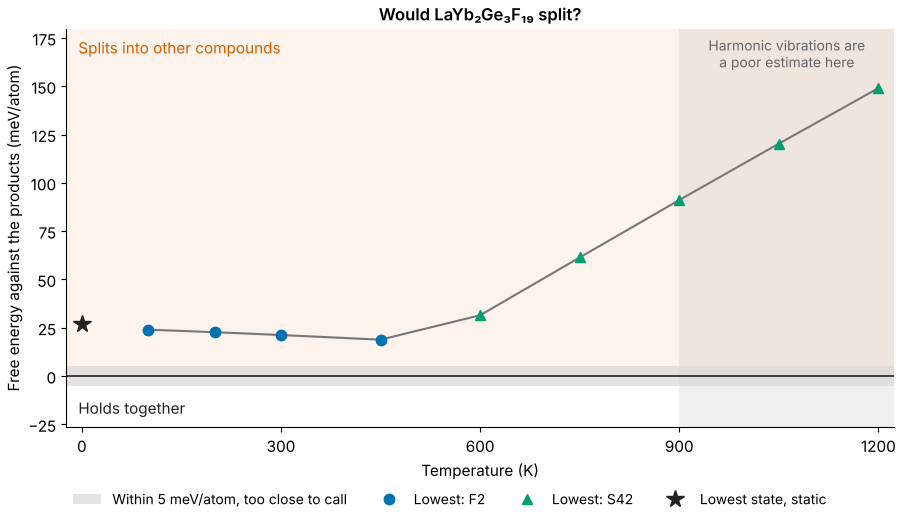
The free energy of the lowest polymorph against the lowest products at each temperature, in the learned potential with harmonic vibrations on both sides. It lies at +21.2 meV/atom at 300 K and +91.1 at 900 K. The products are Ge, LaGeF7, YbF3 and YbGeF7 at 300 K, and LaF3, YbF3, GeF2 gas and GeF4 gas at 900 K. They form no solid solutions, and nothing is allowed to melt.
